# The electronic properties of each polymorph of TiSi3PbSe9

The nominal charges in TiSi3PbSe9 are Ti +4, Si +4, Pb +2 and Se -2. A search with a learned interatomic potential found its low states, of which a few were chosen to stand for the rest. The states were relaxed in DFT (VASP 6.6.1, r²SCAN+rVV10, PAW, a cutoff of 600 eV, no spin-orbit coupling and no U), keeping their symmetry. They were picked by the potential's energies, as the lowest states of the close polymorphs and of some unlike ones, with samples of the orderings, so some low states are left out. The relaxations used a coarser k-mesh than the final energies and bands. A structure is given by its space group, its conventional cell in Å and degrees, and one atom of each site, with its Wyckoff position and fractional coordinates. Wave vectors and meshes refer to the primitive cell that was calculated, which isn't always the one printed. An atom's neighbours are those within 1.2 times the distance of its nearest, with each distance scaled by the two atoms' covalent radii, and any within the sum of those radii.

The states, with their space group (at a looser tolerance than in the listed structures), their energy in meV per atom above the lowest in DFT and in the learned potential, their volume in Å³/atom, and their r²SCAN+rVV10 gap in eV:
F2-1 (one ordering of polymorph F2), P-1: 0.0, +0.1, 26.59, 0.84 (1.54 in the hybrid)
S35 (an ordered state), P-1: +7.8, +8.8, 26.71, 0.83 (1.52 in the hybrid)
F1-1 (one ordering of polymorph F1), P1: +8.8, 0.0, 26.75, 0.34 (1.14 in the hybrid)
S17 (an ordered state), Pm: +10.4, +5.9, 26.53, 0.36 (1.04 in the hybrid)
S59 (an ordered state), P1: +12.9, +10.2, 28.29, 1.39 (2.16 in the hybrid)
S23 (an ordered state), Pm: +13.0, +7.6, 26.65, 0.39 (1.08 in the hybrid)
S56 (an ordered state), P1: +13.2, +9.9, 28.20, 1.36 (2.11 in the hybrid)
S91 (an ordered state), P1: +14.4, +12.0, 28.75, 1.28 (2.04 in the hybrid)
S96 (an ordered state), P1: +14.4, +12.3, 29.46, 1.17 (1.91 in the hybrid)
S15 (an ordered state), P1: +14.5, +5.7, 27.24, 0.87 (1.67 in the hybrid)
S89 (an ordered state of polymorph S97), P1: +14.9, +11.8, 28.51, 1.32 (2.08 in the hybrid)
S21 (an ordered state), Cm: +15.0, +7.2, 26.45, 0.81 (1.58 in the hybrid)
S97 (an ordered state), P1: +15.1, +12.3, 28.30, 1.44 (2.18 in the hybrid)
S108 (an ordered state), P1: +15.5, +12.9, 28.88, 1.29 (2.04 in the hybrid)
S13 (an ordered state), P1: +15.7, +5.0, 27.15, 0.64 (1.43 in the hybrid)
S26 (an ordered state), Cm: +18.3, +8.1, 27.12, 0.63 (1.44 in the hybrid)
S404 (an ordered state), P1: +24.9, +22.2, 26.63, 0.87 (1.64 in the hybrid)
F1-SQS (a special quasirandom structure of polymorph F1), P1: +89.8, +86.0, 26.80, 0.05
The hybrid's share of exact exchange is 1/ε∞. For F1-1, S13, S35, S91, S404, S96, S108, S59, S89, S97, S56, S15, S17, S21, S23 and S26 it was taken from another low structure's ε∞. Any other ordering takes its framework's.

The polymorphs in DFT, with the static energy of the lowest state calculated for each, in meV per atom above the lowest of all and then against the competing mixture:
F2: 0.0, +60.2
S35: +7.8, +67.9
F1: +8.8, +69.0
S17: +10.4, +70.6
S59: +12.9, +73.1
S23: +13.0, +73.2
S56: +13.2, +73.4
S91: +14.4, +74.6
S96: +14.4, +74.6
S15: +14.5, +74.7
S97: +14.9, +75.1
S21: +15.0, +75.2
S108: +15.5, +75.7
S13: +15.7, +75.9
S26: +18.3, +78.4
S404: +24.9, +85.1
Of the potential's leading polymorphs, S27 has no DFT result.
In static DFT TiSi3PbSe9 lies 60.2 meV/atom above TiSe2, SiPb2Se4 and SiSe2, which are DFT's lowest mixture of the solids that the potential put in a mixture at any temperature. With the potential's free energies shifted by DFT, the lowest polymorph with DFT and its free energy above the products in meV per atom are F2 at +60.3 at 100 K, F2 at +60.2 at 300 K, F2 at +60.1 at 450 K, F2 at +60.0 at 600 K and F2 at +59.8 at 900 K. On that basis, at 100, 300, 450, 600 and 900 K TiSi3PbSe9 is unstable, and would split into SiPb2Se4, SiSe2 and TiSe2.

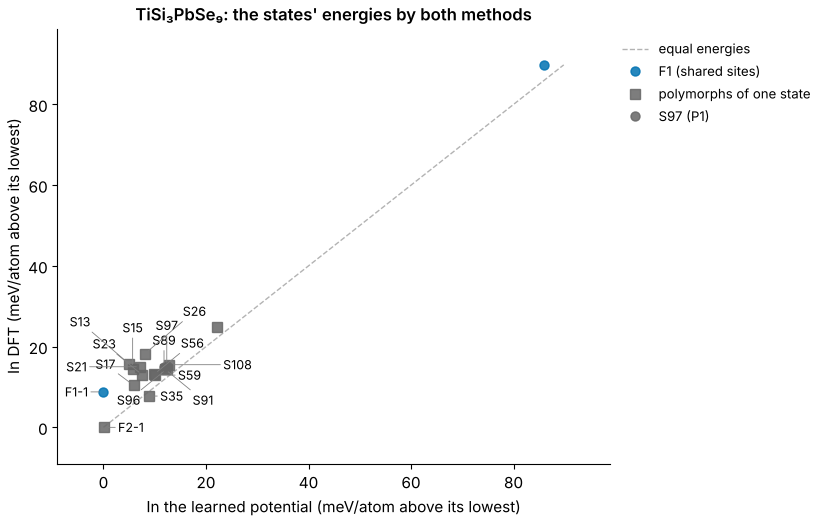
The static energies of the 18 states relaxed in r²SCAN+rVV10 against the learned potential's, by polymorph. DFT puts F2-1 lowest, and the potential's lowest of these, F1-1, 8.8 meV/atom above it. After a common shift the two differ by 3.3 meV/atom, as a root mean square.

## Each polymorph's properties

The polymorphs' properties are for static structures, with no thermal expansion and no shift of the gap by vibrations.

Polymorph F2, from its one ordering with a weight in DFT, F2-1:
volume: 26.59 Å³/atom
r²SCAN+rVV10 gap: 0.845 eV
r²SCAN+rVV10 direct gap: 0.895 eV
gap in the hybrid: 1.542 eV
mean inverse hole mass: 1.05 per electron mass
mean inverse electron mass: 0.01 per electron mass
framework's ε∞: 7.72

Polymorph S35, which is taken as one ordered structure:
volume: 26.71 Å³/atom
r²SCAN+rVV10 gap: 0.832 eV
r²SCAN+rVV10 direct gap: 0.862 eV
gap in the hybrid: 1.516 eV
mean inverse hole mass: 1.26 per electron mass
mean inverse electron mass: 0.26 per electron mass

Polymorph F1, from its one ordering with a weight in DFT, F1-1:
volume: 26.75 Å³/atom
r²SCAN+rVV10 gap: 0.339 eV
r²SCAN+rVV10 direct gap: 0.343 eV
gap in the hybrid: 1.136 eV
mean inverse hole mass: 0.93 per electron mass
mean inverse electron mass: 0.82 per electron mass

Polymorph S17, which is taken as one ordered structure:
volume: 26.53 Å³/atom
r²SCAN+rVV10 gap: 0.359 eV
r²SCAN+rVV10 direct gap: 0.359 eV
gap in the hybrid: 1.043 eV
mean inverse hole mass: 1.14 per electron mass
mean inverse electron mass: 0.95 per electron mass

Polymorph S59, which is taken as one ordered structure:
volume: 28.29 Å³/atom
r²SCAN+rVV10 gap: 1.390 eV
r²SCAN+rVV10 direct gap: 1.561 eV
gap in the hybrid: 2.155 eV
mean inverse hole mass: 0.88 per electron mass
mean inverse electron mass: 0.31 per electron mass

Polymorph S23, which is taken as one ordered structure:
volume: 26.65 Å³/atom
r²SCAN+rVV10 gap: 0.391 eV
r²SCAN+rVV10 direct gap: 0.391 eV
gap in the hybrid: 1.076 eV
mean inverse hole mass: 1.20 per electron mass
mean inverse electron mass: 0.92 per electron mass

Polymorph S56, which is taken as one ordered structure:
volume: 28.20 Å³/atom
r²SCAN+rVV10 gap: 1.359 eV
r²SCAN+rVV10 direct gap: 1.562 eV
gap in the hybrid: 2.114 eV
mean inverse hole mass: 0.94 per electron mass
mean inverse electron mass: 0.31 per electron mass

Polymorph S91, which is taken as one ordered structure:
volume: 28.75 Å³/atom
r²SCAN+rVV10 gap: 1.282 eV
r²SCAN+rVV10 direct gap: 1.528 eV
gap in the hybrid: 2.037 eV
mean inverse hole mass: 0.89 per electron mass
mean inverse electron mass: 0.37 per electron mass

Polymorph S96, which is taken as one ordered structure:
volume: 29.46 Å³/atom
r²SCAN+rVV10 gap: 1.169 eV
r²SCAN+rVV10 direct gap: 1.268 eV
gap in the hybrid: 1.909 eV
mean inverse hole mass: 0.85 per electron mass
mean inverse electron mass: 0.19 per electron mass

Polymorph S15, which is taken as one ordered structure:
volume: 27.24 Å³/atom
r²SCAN+rVV10 gap: 0.873 eV
r²SCAN+rVV10 direct gap: 0.873 eV
gap in the hybrid: 1.667 eV
mean inverse hole mass: 1.13 per electron mass
mean inverse electron mass: 0.93 per electron mass

Polymorph S97 at 100 K, from its state S89 alone, its lowest in free energy:
volume: 28.51 Å³/atom
r²SCAN+rVV10 gap: 1.317 eV
r²SCAN+rVV10 direct gap: 1.499 eV
gap in the hybrid: 2.077 eV
mean inverse hole mass: 0.94 per electron mass
mean inverse electron mass: 0.32 per electron mass

Polymorph S97 at 200 K, from its state S97 alone, its lowest in free energy:
volume: 28.30 Å³/atom
r²SCAN+rVV10 gap: 1.437 eV
r²SCAN+rVV10 direct gap: 1.448 eV
gap in the hybrid: 2.182 eV
mean inverse hole mass: 0.66 per electron mass
mean inverse electron mass: 0.05 per electron mass

Polymorph S97 at 300 K, from its state S97 alone, its lowest in free energy:
volume: 28.30 Å³/atom
r²SCAN+rVV10 gap: 1.437 eV
r²SCAN+rVV10 direct gap: 1.448 eV
gap in the hybrid: 2.182 eV
mean inverse hole mass: 0.66 per electron mass
mean inverse electron mass: 0.05 per electron mass

Polymorph S97 at 450 K, from its state S97 alone, its lowest in free energy:
volume: 28.30 Å³/atom
r²SCAN+rVV10 gap: 1.437 eV
r²SCAN+rVV10 direct gap: 1.448 eV
gap in the hybrid: 2.182 eV
mean inverse hole mass: 0.66 per electron mass
mean inverse electron mass: 0.05 per electron mass

Polymorph S97 at 600 K, from its state S97 alone, its lowest in free energy:
volume: 28.30 Å³/atom
r²SCAN+rVV10 gap: 1.437 eV
r²SCAN+rVV10 direct gap: 1.448 eV
gap in the hybrid: 2.182 eV
mean inverse hole mass: 0.66 per electron mass
mean inverse electron mass: 0.05 per electron mass

Polymorph S97 at 750 K, from its state S97 alone, its lowest in free energy:
volume: 28.30 Å³/atom
r²SCAN+rVV10 gap: 1.437 eV
r²SCAN+rVV10 direct gap: 1.448 eV
gap in the hybrid: 2.182 eV
mean inverse hole mass: 0.66 per electron mass
mean inverse electron mass: 0.05 per electron mass

Polymorph S97 at 900 K, from its state S97 alone, its lowest in free energy:
volume: 28.30 Å³/atom
r²SCAN+rVV10 gap: 1.437 eV
r²SCAN+rVV10 direct gap: 1.448 eV
gap in the hybrid: 2.182 eV
mean inverse hole mass: 0.66 per electron mass
mean inverse electron mass: 0.05 per electron mass

Polymorph S97 at 1050 K, from its state S97 alone, its lowest in free energy:
volume: 28.30 Å³/atom
r²SCAN+rVV10 gap: 1.437 eV
r²SCAN+rVV10 direct gap: 1.448 eV
gap in the hybrid: 2.182 eV
mean inverse hole mass: 0.66 per electron mass
mean inverse electron mass: 0.05 per electron mass

Polymorph S97 at 1200 K, from its state S97 alone, its lowest in free energy:
volume: 28.30 Å³/atom
r²SCAN+rVV10 gap: 1.437 eV
r²SCAN+rVV10 direct gap: 1.448 eV
gap in the hybrid: 2.182 eV
mean inverse hole mass: 0.66 per electron mass
mean inverse electron mass: 0.05 per electron mass

Polymorph S97 at 1500 K, from its state S97 alone, its lowest in free energy:
volume: 28.30 Å³/atom
r²SCAN+rVV10 gap: 1.437 eV
r²SCAN+rVV10 direct gap: 1.448 eV
gap in the hybrid: 2.182 eV
mean inverse hole mass: 0.66 per electron mass
mean inverse electron mass: 0.05 per electron mass

Polymorph S97 at 1800 K, from its state S97 alone, its lowest in free energy:
volume: 28.30 Å³/atom
r²SCAN+rVV10 gap: 1.437 eV
r²SCAN+rVV10 direct gap: 1.448 eV
gap in the hybrid: 2.182 eV
mean inverse hole mass: 0.66 per electron mass
mean inverse electron mass: 0.05 per electron mass

Polymorph S21, which is taken as one ordered structure:
volume: 26.45 Å³/atom
r²SCAN+rVV10 gap: 0.814 eV
r²SCAN+rVV10 direct gap: 0.847 eV
gap in the hybrid: 1.583 eV
mean inverse hole mass: 1.05 per electron mass
mean inverse electron mass: 1.20 per electron mass

Polymorph S108, which is taken as one ordered structure:
volume: 28.88 Å³/atom
r²SCAN+rVV10 gap: 1.286 eV
r²SCAN+rVV10 direct gap: 1.529 eV
gap in the hybrid: 2.043 eV
mean inverse hole mass: 0.87 per electron mass
mean inverse electron mass: 0.39 per electron mass

Polymorph S13, which is taken as one ordered structure:
volume: 27.15 Å³/atom
r²SCAN+rVV10 gap: 0.635 eV
r²SCAN+rVV10 direct gap: 0.647 eV
gap in the hybrid: 1.433 eV
mean inverse hole mass: 1.13 per electron mass
mean inverse electron mass: 0.95 per electron mass

Polymorph S26, which is taken as one ordered structure:
volume: 27.12 Å³/atom
r²SCAN+rVV10 gap: 0.633 eV
r²SCAN+rVV10 direct gap: 0.637 eV
gap in the hybrid: 1.439 eV
mean inverse hole mass: 1.10 per electron mass
mean inverse electron mass: 0.95 per electron mass

Polymorph S404, which is taken as one ordered structure:
volume: 26.63 Å³/atom
r²SCAN+rVV10 gap: 0.871 eV
r²SCAN+rVV10 direct gap: 0.873 eV
gap in the hybrid: 1.637 eV
mean inverse hole mass: 1.05 per electron mass
mean inverse electron mass: 0.74 per electron mass

The mean density of states of polymorph F1 at 300 K, per eV and atom, every 0.2 eV from -8 eV, with each ordering's valence top or Fermi level at 0:
0.24 0.28 0.26 0.24 0.25 0.13 0.07 0.03 0.01 0.11 0.06 0.18 0.23 0.45 0.48 0.61 0.66 0.62 0.68 0.56 0.63 0.68 0.63 0.72 0.73 0.82 0.81 0.84 0.86 0.84 0.74 0.76 0.76 0.78 0.64 0.55 0.32 0.20 0.11 0.03 0.03 0.01 0.05 0.15 0.29 0.47 0.50 0.50 0.40 0.48 0.54 0.61 0.71 0.68 0.62 0.53 0.54 0.53 0.55 0.68 0.70 0.60

The mean density of states of polymorph F1 at 900 K, per eV and atom, every 0.2 eV from -8 eV, with each ordering's valence top or Fermi level at 0:
0.24 0.28 0.26 0.24 0.25 0.13 0.07 0.03 0.01 0.11 0.06 0.18 0.23 0.45 0.48 0.61 0.66 0.62 0.68 0.56 0.63 0.68 0.63 0.72 0.73 0.82 0.81 0.84 0.86 0.84 0.74 0.76 0.76 0.78 0.64 0.55 0.32 0.20 0.11 0.03 0.03 0.01 0.05 0.15 0.29 0.47 0.50 0.50 0.40 0.48 0.54 0.61 0.71 0.68 0.62 0.53 0.54 0.53 0.55 0.68 0.70 0.60

The mean density of states of polymorph F2 at 300 K, per eV and atom, every 0.2 eV from -8 eV, with each ordering's valence top or Fermi level at 0:
0.48 0.26 0.29 0.25 0.14 0.20 0.20 0.14 0.19 0.22 0.10 0.02 0.00 0.00 0.05 0.33 0.61 0.60 0.57 0.54 0.52 0.57 0.69 0.63 0.58 0.68 0.74 0.81 0.85 0.79 0.79 0.74 0.76 0.78 0.77 0.82 0.74 0.87 0.81 0.41 0.08 0.00 0.00 0.01 0.18 0.30 0.38 0.39 0.25 0.25 0.26 0.20 0.33 0.46 0.69 0.68 0.62 0.66 0.66 0.70 0.66 0.64 0.56 0.47 0.52 0.42

The mean density of states of polymorph F2 at 900 K, per eV and atom, every 0.2 eV from -8 eV, with each ordering's valence top or Fermi level at 0:
0.48 0.26 0.29 0.25 0.14 0.20 0.20 0.14 0.19 0.22 0.10 0.02 0.00 0.00 0.05 0.33 0.61 0.60 0.57 0.54 0.52 0.57 0.69 0.63 0.58 0.68 0.74 0.81 0.85 0.79 0.79 0.74 0.76 0.78 0.77 0.82 0.74 0.87 0.81 0.41 0.08 0.00 0.00 0.01 0.18 0.30 0.38 0.39 0.25 0.25 0.26 0.20 0.33 0.46 0.69 0.68 0.62 0.66 0.66 0.70 0.66 0.64 0.56 0.47 0.52 0.42

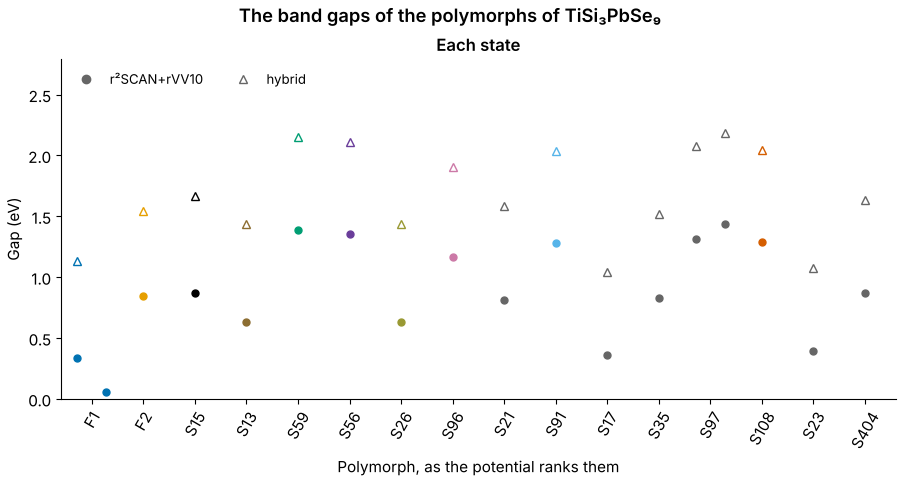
The gaps of each polymorph's states that have DFT, with the hybrid's as triangles; in r²SCAN+rVV10 F1 has 0.05 to 0.34 eV, counting the cell that began quasirandom.

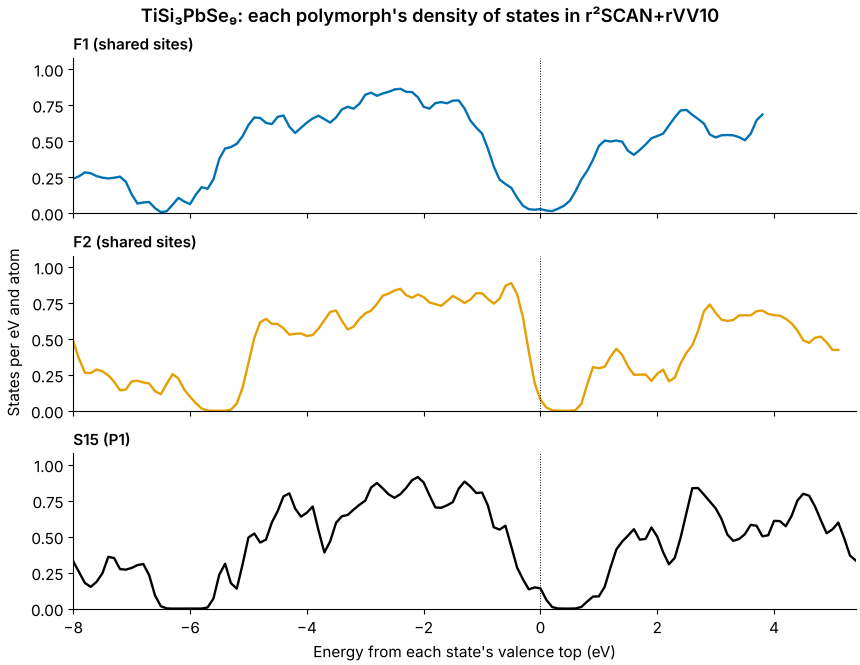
The density of states of F1, F2 and S15, the lowest 3 polymorphs in the potential at 300 K that have DFT. Each state's valence top is put at 0, and each is smeared by 0.1 eV.
